# The orderings of ErCrInO5 on framework F3

The nominal charges in ErCrInO5 are Er +3, Cr +6, In +1 and O -2. This lists ways in which its elements can be arranged on one framework, each relaxed, atoms and cell together. These energies come from a learned interatomic potential, not from DFT, and are for static structures at zero pressure.

Framework F3 was taken from state S69. In its cell of 64 atoms, Cr and In share sites, which gives 12870 arrangements. With the shared sites taken as alike it has space group P-1, and 2 symmetry operations map the cell on itself. 527 distinct ones were relaxed. A lattice cluster expansion proposed most of them, by importance sampling, but every energy is the potential's own.

The mean cell, in Å and degrees: a 5.982, b 7.405, c 17.045, α 89.8, β 90.1, γ 90.0
Its other atoms, in fractional coordinates:
Er 0.002 0.644 0.078
Er 0.000 0.119 0.165
Er 0.995 0.367 0.413
Er 0.998 0.838 0.328
Er 0.997 0.626 0.582
Er 0.997 0.158 0.667
Er 0.996 0.358 0.916
Er 0.996 0.872 0.829
O 0.266 0.979 0.253
O 0.729 0.499 0.498
O 0.224 0.366 0.141
O 0.769 0.885 0.105
O 0.740 0.146 0.399
O 0.234 0.606 0.346
O 0.759 0.598 0.348
O 0.239 0.133 0.399
O 0.998 0.313 0.278
O 0.998 0.833 0.461
O 0.243 0.883 0.102
O 0.737 0.336 0.148
O 0.999 0.172 0.028
O 0.991 0.647 0.212
O 0.501 0.619 0.190
O 0.489 0.155 0.036
O 0.721 0.977 0.257
O 0.267 0.499 0.994
O 0.490 0.332 0.287
O 0.493 0.865 0.438
O 0.276 0.014 0.739
O 0.721 0.507 0.005
O 0.232 0.395 0.647
O 0.749 0.858 0.598
O 0.751 0.123 0.890
O 0.249 0.646 0.847
O 0.768 0.622 0.856
O 0.229 0.115 0.889
O 0.004 0.344 0.782
O 0.001 0.830 0.966
O 0.250 0.849 0.594
O 0.761 0.389 0.647
O 0.003 0.161 0.534
O 0.997 0.681 0.718
O 0.496 0.661 0.707
O 0.492 0.128 0.556
O 0.725 0.011 0.743
O 0.266 0.494 0.495
O 0.488 0.366 0.800
O 0.496 0.851 0.952
The shared sites:
1 0.245 0.996 0.498
2 0.750 0.478 0.243
3 0.249 0.477 0.245
4 0.745 0.001 0.997
5 0.497 0.605 0.420
6 0.491 0.093 0.331
7 0.500 0.877 0.176
8 0.492 0.392 0.077
9 0.246 0.002 0.995
10 0.743 0.516 0.750
11 0.242 0.513 0.751
12 0.748 0.000 0.497
13 0.498 0.607 0.922
14 0.495 0.115 0.819
15 0.497 0.900 0.663
16 0.496 0.390 0.575

Each line gives the elements on the shared sites in that order, the space group before relaxing if it isn't P1, the number of arrangements that symmetry makes the same as this one, the relaxed volume in Å³/atom, and the energy in meV per atom above the lowest state of ErCrInO5 that the search found. These are the 100 lowest of the 527, in no order.

Cr Cr Cr Cr In In In In In Cr Cr Cr In In Cr In, ×2, 11.92, +21.0
Cr Cr Cr In In In In Cr Cr In Cr Cr Cr In In In, ×2, 11.92, +39.9
Cr In Cr Cr In In In In Cr Cr In Cr Cr In Cr In, ×2, 11.85, +38.4
Cr Cr Cr Cr In In Cr In Cr Cr Cr In In In In In, ×2, 11.77, +29.2
Cr Cr Cr Cr In In In In Cr Cr In Cr In In Cr In, ×2, 11.85, +18.9
Cr Cr Cr Cr In In In In Cr In Cr Cr In In In Cr, ×2, 11.83, +14.4
In Cr Cr Cr In Cr In In Cr In Cr Cr In In Cr In, ×2, 11.86, +34.7
Cr Cr Cr Cr In Cr Cr In In Cr Cr In In In In In, ×2, 11.81, +41.9
Cr Cr Cr In In In In In Cr Cr Cr Cr In Cr In In, ×2, 11.84, +18.1
Cr Cr Cr Cr In In In Cr Cr Cr In Cr In In In In, ×2, 11.87, +22.6
Cr Cr Cr Cr In In In Cr In Cr Cr Cr In In In In, ×2, 11.90, +20.6
Cr Cr In In Cr In In In Cr Cr Cr Cr In Cr In In, ×2, 11.78, +27.6
Cr In Cr Cr In In In Cr In Cr Cr Cr Cr In In In, ×2, 11.90, +39.9
In Cr Cr Cr In In In In Cr Cr Cr Cr In In In Cr, ×2, 11.81, +24.6
Cr Cr Cr In In In In In Cr Cr Cr Cr In In Cr In, ×2, 11.91, +21.3
Cr In Cr In Cr In Cr In Cr In Cr Cr In In In Cr, ×2, 11.77, +42.3
In Cr Cr Cr In In In Cr Cr Cr In Cr Cr In In In, ×2, 11.90, +35.0
Cr Cr Cr In In In In Cr Cr Cr Cr Cr In In In In, ×2, 11.91, +20.8
In Cr Cr In Cr In In In Cr Cr Cr Cr In In Cr In, ×2, 11.79, +41.2
Cr In Cr In Cr In In In Cr Cr Cr Cr In Cr In In, ×2, 11.76, +24.3
Cr In Cr In In In Cr In Cr Cr Cr Cr In In In Cr, ×2, 11.81, +32.7
Cr In In Cr In Cr In In Cr Cr Cr Cr In In Cr In, ×2, 11.79, +36.4
Cr Cr Cr Cr In In In Cr Cr In Cr In In In In Cr, ×2, 11.77, +37.0
In Cr Cr Cr Cr In In In In Cr Cr Cr In Cr In In, ×2, 11.82, +30.0
Cr Cr Cr In In In In Cr Cr Cr Cr In In In Cr In, ×2, 11.86, +30.8
In Cr In Cr In Cr In In Cr Cr Cr Cr In In Cr In, ×2, 11.83, +30.4
In Cr Cr In Cr In In In Cr Cr Cr Cr In Cr In In, ×2, 11.80, +30.8
Cr Cr Cr Cr In In In In In Cr Cr In In Cr Cr In, ×2, 11.81, +39.2
In Cr Cr Cr In Cr In In In Cr Cr In In Cr In Cr, ×2, 11.81, +39.9
Cr In Cr Cr Cr In In In Cr Cr In Cr In Cr In In, ×2, 11.80, +30.8
Cr In Cr Cr In In In Cr Cr In Cr In Cr In Cr In, ×2, 11.83, +42.2
Cr Cr In Cr In Cr In Cr In Cr Cr Cr In In In In, ×2, 11.88, +34.3
Cr Cr Cr Cr In In In In In Cr Cr In In Cr In Cr, ×2, 11.87, +29.5
In Cr Cr Cr In In In Cr Cr Cr Cr In In Cr In In, ×2, 11.72, +40.7
Cr Cr In Cr In In In In Cr Cr Cr Cr In In Cr In, ×2, 11.83, +19.7
Cr In In Cr In In In Cr Cr Cr In Cr In Cr In Cr, ×2, 11.77, +41.5
Cr Cr Cr In In In Cr In Cr Cr In Cr In In In Cr, ×2, 11.78, +27.6
In Cr Cr Cr In In In In Cr Cr Cr In In Cr Cr In, ×2, 11.76, +33.7
In Cr Cr Cr In In In In Cr Cr Cr Cr In In Cr In, ×2, 11.88, +12.3
In Cr In Cr Cr In In In Cr Cr Cr Cr In In Cr In, ×2, 11.79, +28.1
Cr Cr Cr Cr In In In Cr Cr In Cr Cr In In In In, ×2, 11.89, +20.5
Cr In Cr Cr In In In Cr Cr In Cr Cr Cr In In In, ×2, 11.81, +36.7
Cr Cr Cr Cr In In In In Cr In Cr Cr In In Cr In, ×2, 11.87, +20.1
In Cr Cr Cr In Cr In In Cr In Cr Cr In In In Cr, ×2, 11.80, +31.3
Cr Cr Cr Cr In In In In Cr Cr In Cr In In In Cr, ×2, 11.86, +15.3
Cr Cr In Cr Cr In In In Cr In Cr Cr In In Cr In, ×2, 11.80, +28.2
In Cr Cr Cr In In In Cr Cr Cr Cr Cr In In In In, ×2, 11.90, +16.4
Cr Cr Cr Cr In In In In Cr In Cr Cr In Cr In In, ×2, 11.82, +26.2
Cr In In Cr Cr In In In Cr Cr Cr Cr In In Cr In, ×2, 11.76, +26.1
Cr Cr Cr Cr In In In In Cr In In Cr Cr In In Cr, ×2, 11.81, +23.7
In In Cr Cr In Cr In In Cr Cr Cr Cr In In In Cr, ×2, 11.82, +42.2
Cr In Cr Cr In In In In Cr Cr Cr Cr In In Cr In, ×2, 11.90, +17.8
Cr In Cr Cr In In In Cr Cr Cr Cr Cr In In In In, ×2, 11.88, +16.2
Cr Cr Cr In In Cr In Cr Cr In Cr Cr In In In In, ×2, 11.85, +36.5
Cr Cr Cr In In In In In Cr Cr Cr Cr In In In Cr, ×2, 11.81, +32.6
In Cr Cr Cr In In In In Cr Cr In Cr Cr In In Cr, ×2, 11.78, +40.3
In Cr Cr Cr In In In In Cr In Cr Cr Cr In Cr In, ×2, 11.87, +28.7
Cr Cr Cr In In In In In In Cr Cr Cr Cr Cr In In, ×2, 11.77, +35.7
Cr Cr In Cr In In Cr In Cr Cr Cr In In In Cr In, ×2, 11.79, +37.5
Cr Cr Cr In In Cr In In Cr Cr Cr In In In In Cr, ×2, 11.80, +41.7
Cr In Cr Cr In In Cr In Cr Cr Cr Cr In In In In, ×2, 11.84, +27.6
Cr Cr Cr Cr Cr In In In Cr Cr In Cr In In In In, ×2, 11.83, +30.6
Cr Cr Cr In Cr In In In Cr Cr Cr Cr In In In In, ×2, 11.85, +33.7
Cr In Cr Cr Cr Cr In In Cr In Cr Cr In In In In, ×2, 11.75, +42.5
In Cr Cr Cr In In Cr In Cr Cr Cr Cr In In In In, ×2, 11.78, +28.5
Cr Cr Cr Cr In In Cr In Cr In Cr Cr In In In In, ×2, 11.91, +16.6
Cr In Cr Cr In In Cr In Cr In Cr Cr Cr In In In, ×2, 11.78, +39.5
Cr Cr In Cr Cr In In In Cr Cr In Cr Cr In In In, ×2, 11.80, +28.2
Cr Cr Cr Cr Cr In In In In Cr Cr In In In Cr In, ×2, 11.82, +41.0
Cr In In Cr Cr Cr In In Cr Cr Cr Cr In In In In, ×2, 11.78, +34.1
Cr In Cr Cr In In In Cr In Cr Cr Cr In In Cr In, ×2, 11.83, +36.3
Cr Cr Cr In In In In In In Cr Cr Cr In Cr In Cr, ×2, 11.77, +24.7
Cr Cr Cr Cr In In In Cr In In Cr Cr In In Cr In, ×2, 11.87, +36.2
In In Cr Cr In Cr In In Cr Cr Cr Cr Cr In In In, ×2, 11.84, +31.8
Cr Cr In Cr In Cr In In Cr Cr Cr In In In In Cr, ×2, 11.79, +42.3
In Cr Cr Cr In In In In Cr Cr Cr Cr Cr In In In, ×2, 11.91, +16.5
Cr Cr Cr In In In Cr In Cr Cr Cr In In In Cr In, ×2, 11.79, +31.1
Cr In Cr In In In In In Cr Cr Cr Cr In Cr In Cr, ×2, 11.78, +32.4
Cr Cr Cr Cr In In In In Cr In Cr Cr Cr In In In, ×2, 11.84, +17.0
Cr Cr Cr In In In In Cr Cr In Cr Cr In In In Cr, ×2, 11.82, +33.8
Cr Cr Cr Cr Cr In In In Cr In Cr In In In Cr In, ×2, 11.81, +39.3
Cr Cr Cr In In In In Cr In Cr Cr Cr In Cr In In, ×2, 11.85, +30.3
Cr In Cr Cr In In In In In Cr Cr Cr In Cr In Cr, ×2, 11.79, +34.1
Cr Cr Cr In In Cr In In Cr In Cr Cr Cr In In In, ×2, 11.87, +32.9
Cr In Cr Cr Cr In Cr In In Cr Cr Cr In In In In, ×2, 11.79, +36.8
Cr Cr In Cr In In Cr In Cr Cr In Cr Cr In In In, ×2, 11.81, +29.2
Cr Cr Cr Cr In In In In Cr Cr Cr Cr In In In In, P-1, ×1, 11.93, +1.2
In Cr Cr Cr In In In In Cr Cr In Cr In In Cr Cr, ×2, 11.80, +40.1
Cr Cr Cr In In In In In In Cr Cr Cr In Cr Cr In, ×2, 11.86, +39.2
Cr Cr In In In In In In Cr Cr Cr Cr In Cr In Cr, ×2, 11.78, +35.1
In Cr Cr Cr Cr In In In Cr Cr Cr Cr In In In In, ×2, 11.80, +22.5
Cr Cr Cr In In In Cr In Cr Cr Cr Cr In In In In, ×2, 11.89, +23.9
Cr In In Cr In In In Cr Cr Cr Cr Cr In Cr In In, ×2, 11.74, +28.8
Cr Cr Cr Cr Cr In In In Cr In Cr Cr In In In In, ×2, 11.78, +30.8
In Cr In Cr In In In Cr Cr Cr Cr Cr In In Cr In, ×2, 11.79, +27.7
Cr Cr In Cr Cr In In In Cr Cr Cr In In Cr In In, ×2, 11.84, +31.8
Cr Cr In Cr In In Cr In Cr Cr Cr In In In In Cr, ×2, 11.87, +36.2
Cr Cr Cr Cr In In Cr In Cr Cr In Cr In In In In, ×2, 11.86, +30.9
Cr Cr Cr Cr In In In In Cr Cr Cr In In In Cr In, ×2, 11.88, +12.7
Cr Cr Cr In In In Cr In In In Cr Cr In Cr In Cr, ×2, 11.76, +37.1

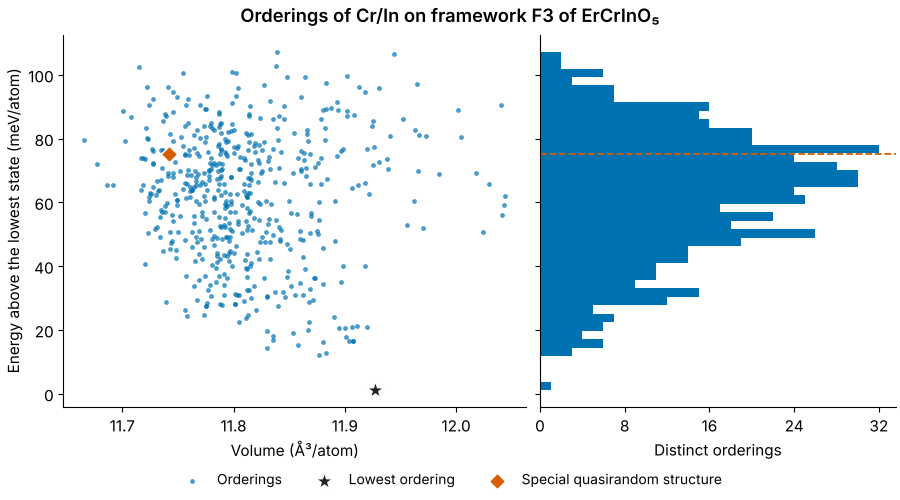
A sample of 527 orderings of Cr/In in the 64-atom cell of framework F3, weighted towards low energies, lies from +1.2 to +107.3 meV/atom once relaxed. The special quasirandom structure lies at +75.2.
